# The vibrations of Yb2Os3S8O24

The nominal charges in Yb2Os3S8O24 are Yb +2, Os +4, S +4 and O -2. These are the harmonic vibrations of its low states, in a learned interatomic potential.

## S1, at 0.0 meV/atom

Harmonic phonons, in a supercell of 74 atoms: the mean frequency is 15.00 THz and the highest 37.66 THz.
This small supercell only interpolates most wave vectors, so imaginary modes in it are weak evidence of instability. They came out at q = (0.5, 0, 0.5), 0.98i THz (its cell is too large to follow).
On the mesh, 0.2% of the modes came out below 0.3i THz. Imaginary modes count as real in what follows.
The zero-point energy is 93.1 meV/atom. The vibrational free energy is 66.9 meV/atom at 300 K and -119.9 at 900 K, with entropies of 2.12 and 4.78 k per atom.

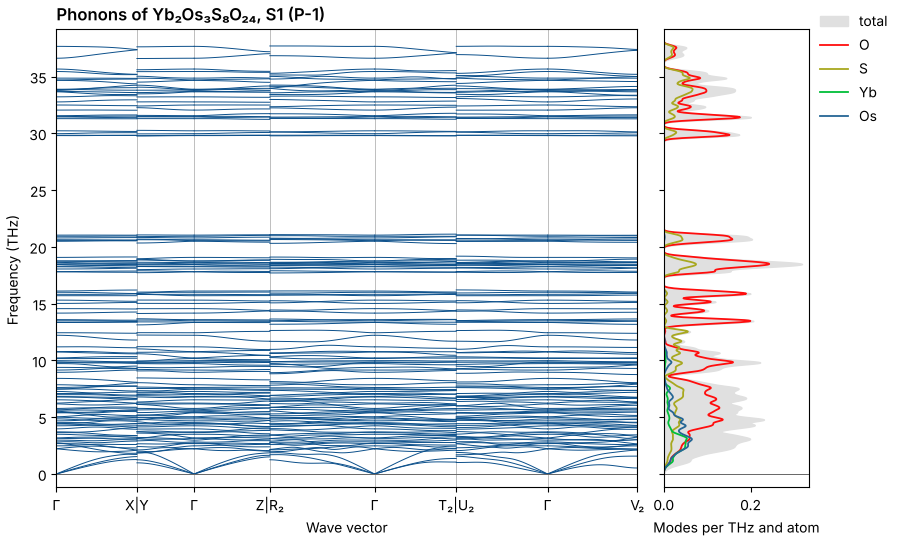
The phonon dispersion of S1, the lowest state, and its density of states by element, from finite displacements in a supercell of 1184 atoms in the learned potential, with no splitting of longitudinal and transverse optical modes at Γ. No branch is imaginary. The search's smaller supercell had given 0.98i THz at q = (0.5, 0, 0.5), which this one doesn't bear out. The top tenth of the frequency range, which ends near 37.7 THz, is 57% O and 43% S by kinetic energy, and the lowest 15% of the modes are 32% O, 30% Os and 26% Yb.

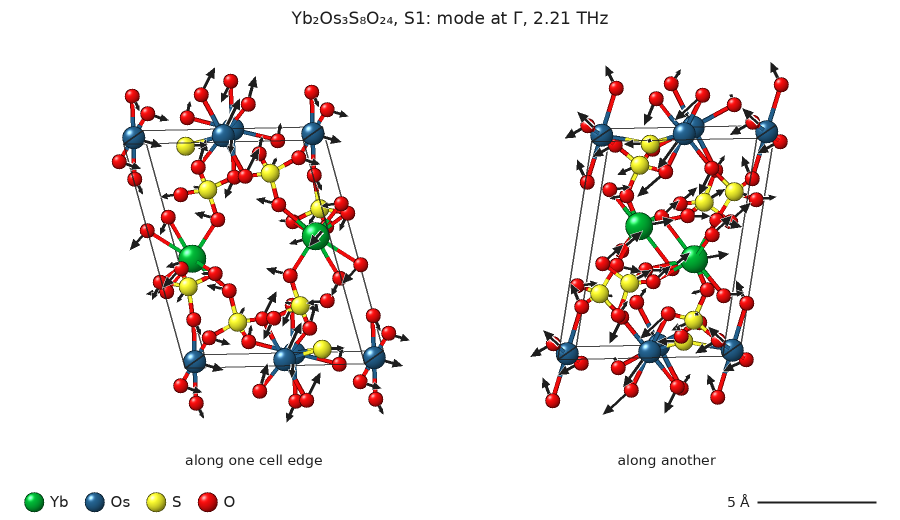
The lowest optical mode at Γ, in S1: 2.21 THz (74 cm⁻¹). By kinetic energy it is 45% Os, 27% Yb and 19% O. The arrows give the atoms' displacements, much enlarged and seen along two edges of the cell. Those under 15% of the largest are left out.

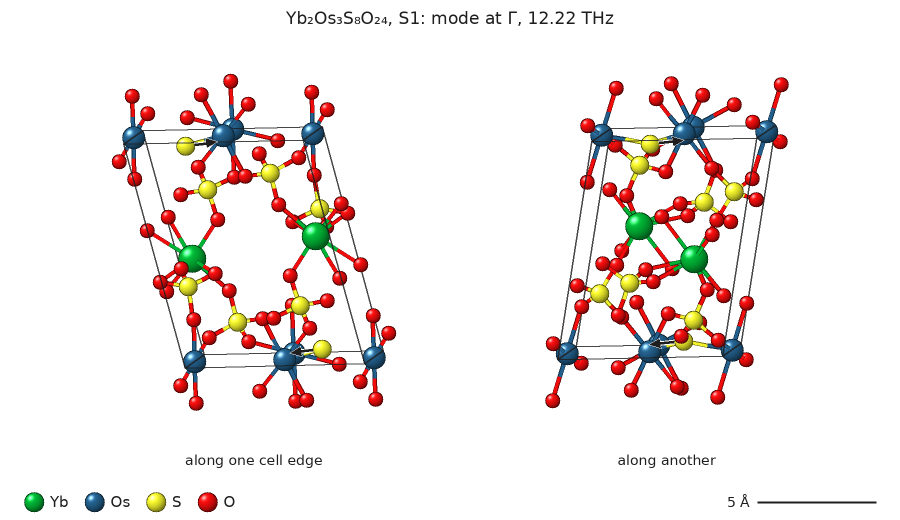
The mode at Γ in which S carries most of the motion, in S1: 12.22 THz (408 cm⁻¹). By kinetic energy it is 97% S. The arrows give the atoms' displacements, much enlarged and seen along two edges of the cell. Those under 15% of the largest are left out.

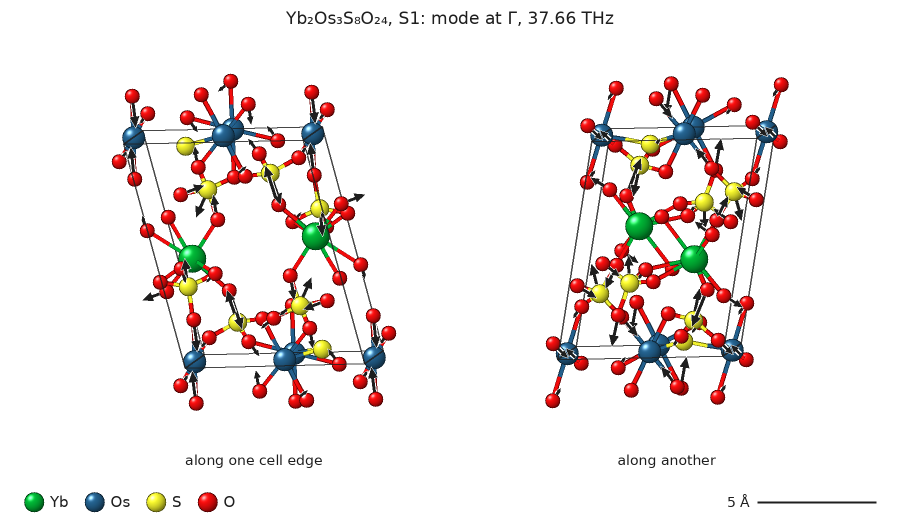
The highest mode at Γ, in S1: 37.66 THz (1256 cm⁻¹). By kinetic energy it is 57% O and 43% S. The arrows give the atoms' displacements, much enlarged and seen along two edges of the cell. Those under 15% of the largest are left out.

## S2, at +3.2 meV/atom

Harmonic phonons, in a supercell of 74 atoms: the mean frequency is 15.16 THz and the highest 37.95 THz.
At the few wave vectors tested for instability, no mode lies below 0.3i THz.
On the mesh, 0.1% of the modes came out below 0.3i THz. Imaginary modes count as real in what follows.
The zero-point energy is 94.0 meV/atom. The vibrational free energy is 68.2 meV/atom at 300 K and -117.2 at 900 K, with entropies of 2.09 and 4.75 k per atom.

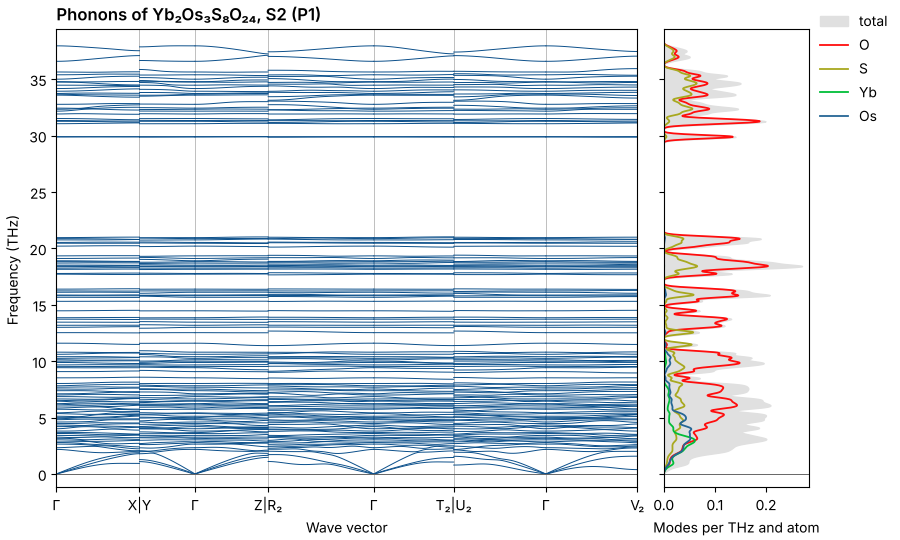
The phonon dispersion of S2, at +3.2 meV/atom, and its density of states by element, from finite displacements in a supercell of 1184 atoms in the learned potential, with no splitting of longitudinal and transverse optical modes at Γ. No branch is imaginary. The top tenth of the frequency range, which ends near 38.0 THz, is 58% O and 42% S by kinetic energy, and the lowest 15% of the modes are 32% O, 28% Os and 26% Yb.

## S3, at +6.9 meV/atom

Harmonic phonons, in a supercell of 74 atoms: the mean frequency is 14.93 THz and the highest 37.97 THz.
This small supercell only interpolates most wave vectors, so imaginary modes in it are weak evidence of instability. They came out at q = (0, 0.5, 0), 2.05i THz (its cell is too large to follow); q = (0.5, 0.5, 0), 1.61i THz (its cell is too large to follow); q = (0.5, 0, 0.5), 1.37i THz (its cell is too large to follow); q = (0.5, 0, 0), 0.87i THz (its cell is too large to follow).
On the mesh, 0.9% of the modes came out below 0.3i THz. Imaginary modes count as real in what follows.
The zero-point energy is 92.8 meV/atom. The vibrational free energy is 65.3 meV/atom at 300 K and -124.9 at 900 K, with entropies of 2.18 and 4.85 k per atom.

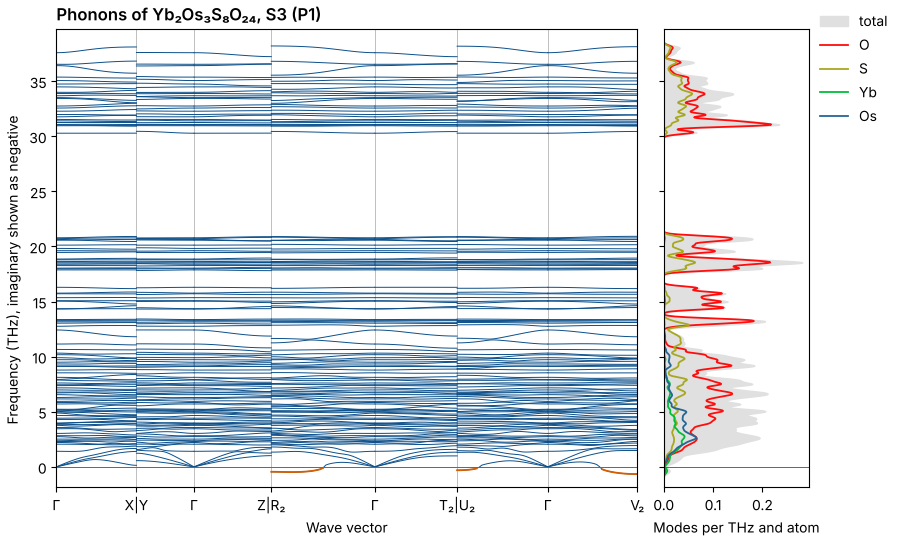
The phonon dispersion of S3, at +6.9 meV/atom, and its density of states by element, from finite displacements in a supercell of 1184 atoms in the learned potential, with no splitting of longitudinal and transverse optical modes at Γ. Branches fall to 0.66i THz, and 0.1% of all modes lie below 0.3i THz, so it is dynamically unstable. The top tenth of the frequency range, which ends near 38.2 THz, is 58% O and 42% S by kinetic energy.

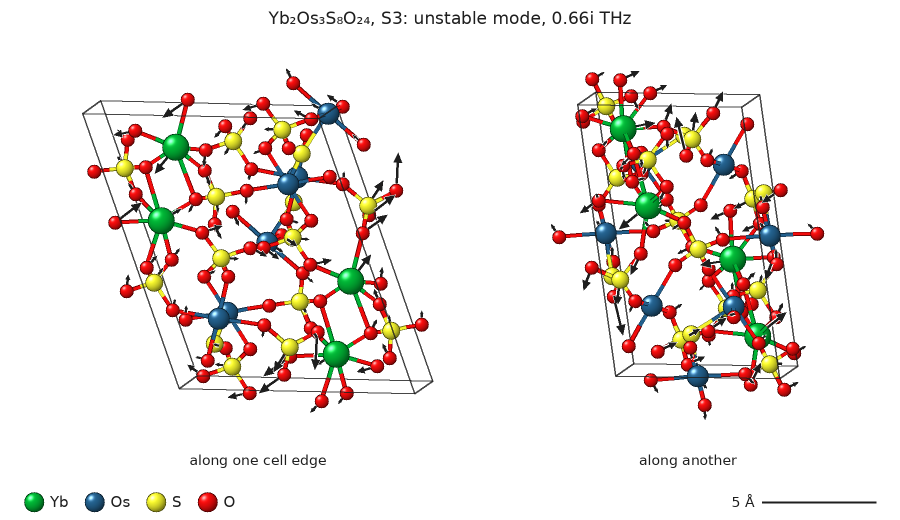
The softest mode of S3 among the wave vectors that the supercell holds, 0.66i THz at q = (0.5, 0, 0.5) in the primitive cell's axes, which is 59% Yb and 26% O by kinetic energy. Moved along it and relaxed, the structure fell by 0.5 meV/atom. The arrows give the atoms' displacements, much enlarged and seen along two edges of the cell. Those under 15% of the largest are left out.
